# Optical properties: Mn2Si3S9O, polymorph S473

The nominal charges in Mn2Si3S9O are Mn +4, Si +4, S -2 and O -2.

It is one ordered structure, in space group Cm.



### Set-up

The cell has 15 atoms, and these vectors in Å, which fix the axes x, y and z and all fractional coordinates: a₁ = (0.0000, 3.3567, 0.0000); a₂ = (-0.6792, 0.0000, 6.3335); a₃ = (14.6289, -1.6783, -0.1309). The ground state is that of r²SCAN+rVV10 in VASP, at 600 eV on a 10×5×3 mesh, with 102 valence electrons. A Hubbard U − J of 1.8 eV on the d shell of Mn is added, as calculated in VASP for this composition, chosen within the range tried to match HSE06's moment, and the structure is kept as it was relaxed, without a U and with the relaxation's own spins. The spins are in the lowest collinear order that was found for a cell of 15 atoms, with all parallel.

```
       N       E                     dE             d eps       ncg     rms          rms(c)
DAV:   1     0.909593976915E+03    0.90959E+03   -0.51922E+04 34962   0.163E+03
DAV:   2    -0.686913261096E+02   -0.97829E+03   -0.91726E+03 37996   0.698E+02
DAV:   3    -0.178207032981E+03   -0.10952E+03   -0.10584E+03 41576   0.226E+02
DAV:   4    -0.183465214149E+03   -0.52582E+01   -0.50536E+01 39120   0.435E+01
DAV:   5    -0.183808362000E+03   -0.34315E+00   -0.32730E+00 40808   0.125E+01
DAV:   6    -0.183847859666E+03   -0.39498E-01   -0.38145E-01 38688   0.275E+00    0.330E+01
DAV:   7    -0.144999943966E+03    0.38848E+02   -0.62199E+01 36640   0.125E+02    0.158E+01
DAV:   8    -0.146057739281E+03   -0.10578E+01   -0.63315E+00 39780   0.279E+01    0.119E+01
DAV:   9    -0.146280057041E+03   -0.22232E+00   -0.29865E+00 39328   0.209E+01    0.544E+00
DAV:  10    -0.146383799619E+03   -0.10374E+00   -0.50892E-01 35148   0.572E+00    0.326E+00
DAV:  11    -0.146416089086E+03   -0.32289E-01   -0.19373E-01 38152   0.908E+00    0.966E-01
DAV:  12    -0.146432605413E+03   -0.16516E-01   -0.51409E-02 36880   0.235E+00    0.481E-01
DAV:  13    -0.146431812757E+03    0.79266E-03   -0.90370E-03 39040   0.131E+00    0.315E-01
DAV:  14    -0.146432315486E+03   -0.50273E-03   -0.42712E-03 37384   0.682E-01    0.123E-01
DAV:  15    -0.146432376061E+03   -0.60575E-04   -0.69413E-04 40336   0.298E-01    0.733E-02
DAV:  16    -0.146432392893E+03   -0.16832E-04   -0.26718E-04 38712   0.189E-01    0.394E-02
DAV:  17    -0.146432384328E+03    0.85653E-05   -0.82148E-05 34596   0.134E-01    0.185E-02
DAV:  18    -0.146432385458E+03   -0.11303E-05   -0.68144E-05 34968   0.654E-02    0.120E-02
DAV:  19    -0.146432379337E+03    0.61211E-05   -0.54930E-06 18056   0.459E-02    0.895E-03
DAV:  20    -0.146432375073E+03    0.42635E-05   -0.72946E-06 18876   0.479E-02
   1 F= -.14643238E+03 E0= -.14642883E+03  d E =-.708338E-02  mag=     8.1764
```

Its density was then held while many empty bands were found on other meshes. ε₂ is the sum of the squared dipoles of all the vertical transitions at each energy, broadened by Gaussians of 0.2 eV, and ε₁ follows from it by the Kramers–Kronig relation. This treats electrons and holes as independent, so it has no excitons, no local fields and no transitions that need a phonon. These are the optical run's main settings.

```
ENCUT = 600
NBANDS = 156
ISMEAR = 0
SIGMA = 0.2
ISPIN = 2
LDAU = True
LDAUL = -1 -1 -1 2
LDAUU = 0.0 0.0 0.0 1.8
METAGGA = R2SCAN
LUSE_VDW = True
BPARAM = 11.95
CPARAM = 0.0093
ICHARG = 11
LOPTICS = True
OMEGAMAX = 120
NEDOS = 12001
CSHIFT = 0.01
```

### Convergence

Bands cross the Fermi level, so there is no gap, and the free electrons screen light with a plasma energy ωp, which their velocities at the Fermi level set. A run is complete up to its top band's lowest level, measured from the Fermi level, and VASP rounds the number of bands up to suit its processors.

On the 10×6×3 mesh VASP gives this tensor of ωp², in eV²:

```
 plasma frequency squared (from intraband transitions)
       0.003       0.000      -0.001
       0.000       2.150      -0.000
      -0.001      -0.000       0.015
```

On the 11×6×3 mesh VASP gives this tensor of ωp², in eV²:

```
 plasma frequency squared (from intraband transitions)
       0.003       0.000      -0.001
       0.000       1.900      -0.000
      -0.001      -0.000       0.015
```

On the 12×6×3 mesh VASP gives this tensor of ωp², in eV²:

```
 plasma frequency squared (from intraband transitions)
       0.003       0.000      -0.001
       0.000       2.117      -0.000
      -0.001      -0.000       0.016
```

| Mesh | Distinct points | Bands | Complete to (eV) | ωp² along x (eV²) | Along y | Along z |
| --- | --- | --- | --- | --- | --- | --- |
| 10×6×3 | 92 | 160 | 22.8 | 0.00 | 2.15 | 0.01 |
| 11×6×3 | 100 | 160 | 22.9 | 0.00 | 1.90 | 0.01 |
| 12×6×3 | 102 | 160 | 22.85 | 0.00 | 2.12 | 0.02 |

A metal's sums are rough, so the meshes are averaged. The free electrons add −ωp² / (ω (ω + iγ)) to the tensor, with an assumed damping γ of 0.1 eV. VASP's mean ωp² is 0.691 eV², whose root is 0.83 eV. That is rough, and its filling is smeared by 0.2 eV. The calculation of the carriers, which interpolates the bands to a far denser mesh, gave principal plasma energies of 0.069, 0.141 and 1.402 eV. Those are used from here on, along their own axes: 0.069 eV along (1.00, 0.00, 0.00), 0.141 eV along (0.00, 0.00, 1.00) and 1.402 eV along (0.00, 1.00, 0.00).

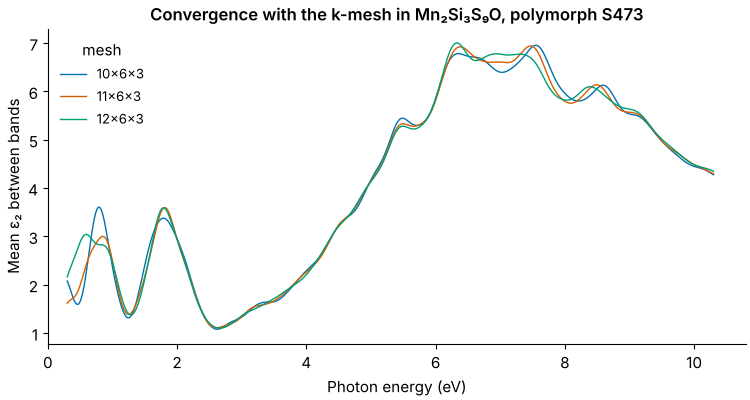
The mean ε₂ of transitions between bands on each k-mesh, as calculated, with no shift and no further smoothing.

### The spectrum

 These are rows of VASP's imaginary part, every 0.1 eV and then every 0.5, on the 12×6×3 mesh, which has only the transitions between bands.

```
  frequency dependent IMAGINARY DIELECTRIC FUNCTION (independent particle, no local field effects) density-density
     E(ev)      X         Y         Z
    0.100000    0.094345    1.328132    0.952524
    0.200000    0.198412    2.699146    1.877349
    0.300000    0.252311    4.003707    2.229268
    0.400000    0.213133    5.521742    1.825335
    0.500000    0.137525    7.201896    1.307866
    0.600000    0.101784    7.870870    1.158022
    0.700000    0.133838    7.368039    1.231134
    0.800000    0.223368    6.997843    1.262998
    0.900000    0.331449    6.839086    1.181791
    1.000000    0.441409    5.884180    1.081661
    1.100000    0.586302    4.189222    1.053072
    1.200000    0.804710    2.700053    1.021775
    1.300000    1.196027    2.030168    0.906524
    1.400000    1.907642    2.163372    0.770419
    1.500000    2.935852    2.717572    0.708975
    1.600000    4.205213    3.354110    0.750544
    1.700000    5.526248    3.766654    0.837016
    1.800000    6.281494    3.641626    0.850128
    1.900000    6.117276    3.148490    0.748239
    2.000000    5.443053    2.766496    0.614347
    2.100000    4.515092    2.617741    0.519774
    2.200000    3.367140    2.511437    0.468698
    2.300000    2.366695    2.289296    0.446768
    2.400000    1.778972    1.966298    0.440557
    2.500000    1.490288    1.681731    0.444124
    2.600000    1.348754    1.534971    0.462051
    2.700000    1.313133    1.518945    0.489483
    2.800000    1.372853    1.593446    0.511167
    2.900000    1.500473    1.723744    0.536232
    3.000000    1.631086    1.853454    0.592944
    3.100000    1.722652    1.919569    0.675441
    3.200000    1.863430    1.884164    0.747366
    3.300000    2.128929    1.769903    0.799184
    3.400000    2.377537    1.689624    0.853040
    3.500000    2.445103    1.769994    0.923959
    3.600000    2.389365    1.996319    1.011666
    3.700000    2.348444    2.198726    1.133629
    3.800000    2.374840    2.240433    1.332257
    3.900000    2.485443    2.150417    1.601103
    4.000000    2.702967    2.074831    1.849969
    4.100000    3.002345    2.111769    2.021054
    4.200000    3.331033    2.230791    2.163298
    4.300000    3.672631    2.384721    2.334496
    4.400000    3.982516    2.589394    2.505798
    4.500000    4.161319    2.874189    2.595336
    4.600000    4.222661    3.224205    2.594861
    4.700000    4.327290    3.585175    2.602511
    4.800000    4.557788    3.901547    2.694555
    4.900000    4.837445    4.143289    2.847875
    5.000000    5.073922    4.343707    2.989713
    5.100000    5.237628    4.638460    3.087264
    5.200000    5.330328    5.193189    3.194771
    5.300000    5.376098    5.976813    3.368806
    5.400000    5.423240    6.584514    3.570780
    5.500000    5.510151    6.617707    3.718364
    5.600000    5.639591    6.273004    3.799740
    5.700000    5.781990    6.009306    3.902508
    5.800000    5.909603    5.930951    4.118031
    5.900000    6.029788    6.054326    4.442369
    6.000000    6.148895    6.597383    4.795180
    6.100000    6.254637    7.561313    5.120477
    6.200000    6.359508    8.483786    5.425494
    6.300000    6.487937    8.779051    5.711190
    6.400000    6.630643    8.221036    5.972400
    6.500000    6.741259    7.245189    6.262031
    6.600000    6.762820    6.544096    6.618463
    6.700000    6.673726    6.368917    6.959604
    6.800000    6.487132    6.548091    7.174264
    6.900000    6.196758    6.849664    7.284318
    7.000000    5.807726    7.098881    7.410275
    7.100000    5.424094    7.218289    7.621315
    7.200000    5.180661    7.221742    7.881968
    7.300000    5.081750    7.124323    8.111857
    7.400000    5.034047    6.921372    8.291143
    7.500000    5.003151    6.576065    8.406381
    7.600000    5.017401    6.061840    8.343180
    7.700000    5.086475    5.510008    8.050177
    7.800000    5.183721    5.129810    7.676543
    7.900000    5.254303    4.969843    7.397518
    8.000000    5.264044    4.966895    7.237948
    8.100000    5.252801    5.131397    7.130812
    8.200000    5.286294    5.476843    7.042004
    8.300000    5.385017    5.816125    6.962247
    8.400000    5.533696    5.896170    6.860757
    8.500000    5.694993    5.711660    6.717883
    8.600000    5.815382    5.434540    6.552010
    8.700000    5.860524    5.185975    6.403538
    8.800000    5.845352    5.021281    6.295642
    8.900000    5.830326    4.950102    6.210063
    9.000000    5.854581    4.926322    6.122638
    9.100000    5.872639    4.883842    6.021095
    9.200000    5.804565    4.779235    5.886462
    9.300000    5.640119    4.625129    5.716476
    9.400000    5.455744    4.483529    5.527484
    9.500000    5.318650    4.401273    5.317840
    9.600000    5.212025    4.371987    5.099817
    9.700000    5.078580    4.357850    4.916867
    9.800000    4.915766    4.320776    4.773295
    9.900000    4.789432    4.262799    4.630306
   10.000000    4.734766    4.223958    4.489880
   10.100000    4.712080    4.207172    4.394800
   10.200000    4.685496    4.164422    4.353838
   10.300000    4.653549    4.076215    4.317799
   10.500000    4.542232    3.902351    4.056409
   11.000000    3.854311    3.421310    3.386973
   11.500000    3.478150    2.884485    3.065229
   12.000000    2.819793    2.410834    2.516928
   12.500000    2.597425    1.956236    2.040953
   13.000000    2.197901    1.809286    1.810755
   13.500000    1.822568    1.552867    1.548081
   14.000000    1.565430    1.310986    1.323770
   14.500000    1.222785    1.125371    1.124840
   15.000000    0.923342    1.068013    1.030656
   15.500000    0.779614    0.999754    0.970538
   16.000000    0.704085    0.907337    0.853362
   16.500000    0.596591    0.786267    0.771376
   17.000000    0.506809    0.679057    0.675249
   17.500000    0.471950    0.621909    0.606559
   18.000000    0.455072    0.510390    0.540562
   18.500000    0.413556    0.468446    0.480626
   19.000000    0.351415    0.426892    0.437950
   19.500000    0.316651    0.379447    0.390025
   20.000000    0.281166    0.346482    0.349651
   20.500000    0.248652    0.302562    0.305358
   21.000000    0.241552    0.279208    0.273847
   21.500000    0.230768    0.240662    0.265580
   22.000000    0.200642    0.218108    0.249087
   22.500000    0.195932    0.203092    0.218743
```

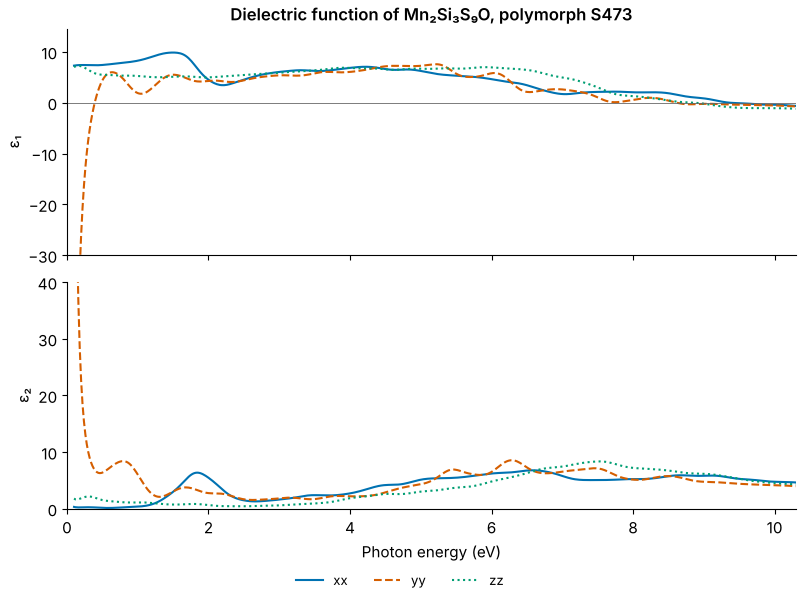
The real (top) and imaginary (bottom) diagonal parts of the dielectric tensor from independent transitions in r²SCAN+rVV10+U, with the free electrons' term. It is drawn from 0.1 eV, with the scales cut.

The table gives the tensor that results, in the axes above, each value as a mean over 0.02 eV. The complex index is n + ik = √ε, the absorption coefficient is α = 4πk/λ, and the reflectance face on is |(√ε − 1)/(√ε + 1)|². In the table n, k and α are those of the mean of the tensor's diagonal, and R is the mean over its three principal polarisations.

| Energy (eV) | ε₁ xx | ε₁ yy | ε₁ zz | ε₂ xx | ε₂ yy | ε₂ zz | n | k | α (1/µm) | R (%) |
| --- | --- | --- | --- | --- | --- | --- | --- | --- | --- | --- |
| 0.2 | 7.39 | -26.18 | 7.15 | 0.24 | 22.70 | 1.84 | 1.619 | 2.550 | 5.17 | 40.8 |
| 0.3 | 7.37 | -7.45 | 6.45 | 0.26 | 10.07 | 2.16 | 1.844 | 1.129 | 3.43 | 34.6 |
| 0.4 | 7.34 | 0.40 | 5.74 | 0.22 | 6.73 | 1.92 | 2.222 | 0.666 | 2.70 | 24.7 |
| 0.5 | 7.40 | 4.36 | 5.49 | 0.16 | 6.37 | 1.53 | 2.459 | 0.546 | 2.77 | 22.2 |
| 0.6 | 7.54 | 5.87 | 5.44 | 0.14 | 7.19 | 1.35 | 2.569 | 0.563 | 3.42 | 22.9 |
| 0.7 | 7.69 | 5.75 | 5.35 | 0.17 | 8.05 | 1.25 | 2.576 | 0.612 | 4.35 | 23.6 |
| 0.8 | 7.84 | 4.60 | 5.30 | 0.24 | 8.40 | 1.13 | 2.516 | 0.647 | 5.25 | 23.9 |
| 0.9 | 8.01 | 2.98 | 5.30 | 0.30 | 7.75 | 1.10 | 2.414 | 0.632 | 5.76 | 23.8 |
| 1.0 | 8.24 | 1.88 | 5.24 | 0.37 | 6.04 | 1.13 | 2.326 | 0.540 | 5.47 | 22.7 |
| 1.1 | 8.58 | 1.90 | 5.12 | 0.49 | 4.07 | 1.10 | 2.317 | 0.408 | 4.54 | 20.3 |
| 1.2 | 9.01 | 2.84 | 5.02 | 0.78 | 2.63 | 1.01 | 2.391 | 0.308 | 3.74 | 18.2 |
| 1.3 | 9.44 | 4.11 | 4.99 | 1.30 | 2.10 | 0.88 | 2.502 | 0.285 | 3.76 | 18.6 |
| 1.4 | 9.74 | 5.11 | 5.02 | 2.06 | 2.38 | 0.78 | 2.595 | 0.335 | 4.75 | 20.0 |
| 1.5 | 9.84 | 5.49 | 5.09 | 2.98 | 3.04 | 0.74 | 2.643 | 0.426 | 6.48 | 21.1 |
| 1.6 | 9.69 | 5.26 | 5.15 | 4.12 | 3.60 | 0.75 | 2.643 | 0.534 | 8.66 | 21.7 |
| 1.7 | 8.96 | 4.72 | 5.15 | 5.41 | 3.76 | 0.81 | 2.587 | 0.643 | 11.08 | 21.8 |
| 1.8 | 7.46 | 4.27 | 5.07 | 6.28 | 3.47 | 0.85 | 2.472 | 0.714 | 13.03 | 21.2 |
| 1.9 | 5.76 | 4.15 | 4.98 | 6.21 | 3.02 | 0.77 | 2.339 | 0.713 | 13.72 | 20.1 |
| 2.0 | 4.50 | 4.28 | 4.96 | 5.47 | 2.76 | 0.63 | 2.240 | 0.659 | 13.36 | 19.0 |
| 2.1 | 3.72 | 4.34 | 5.04 | 4.47 | 2.71 | 0.52 | 2.171 | 0.591 | 12.59 | 17.9 |
| 2.2 | 3.43 | 4.20 | 5.14 | 3.36 | 2.63 | 0.46 | 2.125 | 0.506 | 11.29 | 16.4 |
| 2.3 | 3.63 | 4.07 | 5.24 | 2.40 | 2.35 | 0.44 | 2.117 | 0.409 | 9.53 | 15.1 |
| 2.4 | 4.07 | 4.12 | 5.33 | 1.81 | 1.96 | 0.44 | 2.148 | 0.326 | 7.93 | 14.6 |
| 2.5 | 4.52 | 4.38 | 5.43 | 1.48 | 1.66 | 0.43 | 2.202 | 0.271 | 6.86 | 14.9 |
| 2.6 | 4.95 | 4.70 | 5.53 | 1.32 | 1.55 | 0.45 | 2.263 | 0.245 | 6.44 | 15.6 |
| 2.7 | 5.33 | 4.96 | 5.62 | 1.30 | 1.57 | 0.50 | 2.316 | 0.242 | 6.63 | 16.3 |
| 2.8 | 5.63 | 5.14 | 5.69 | 1.38 | 1.64 | 0.53 | 2.356 | 0.251 | 7.13 | 16.9 |
| 2.9 | 5.86 | 5.27 | 5.77 | 1.49 | 1.72 | 0.55 | 2.388 | 0.263 | 7.72 | 17.4 |
| 3.0 | 6.04 | 5.37 | 5.88 | 1.62 | 1.83 | 0.59 | 2.416 | 0.278 | 8.46 | 17.9 |
| 3.1 | 6.18 | 5.37 | 5.99 | 1.76 | 1.94 | 0.66 | 2.436 | 0.298 | 9.36 | 18.2 |
| 3.2 | 6.31 | 5.31 | 6.07 | 1.93 | 1.94 | 0.74 | 2.449 | 0.314 | 10.17 | 18.4 |
| 3.3 | 6.37 | 5.32 | 6.14 | 2.14 | 1.83 | 0.80 | 2.460 | 0.323 | 10.82 | 18.6 |
| 3.4 | 6.32 | 5.49 | 6.24 | 2.33 | 1.70 | 0.86 | 2.474 | 0.330 | 11.36 | 18.8 |
| 3.5 | 6.23 | 5.77 | 6.34 | 2.40 | 1.70 | 0.93 | 2.495 | 0.336 | 11.92 | 19.2 |
| 3.6 | 6.22 | 5.99 | 6.47 | 2.36 | 1.89 | 1.01 | 2.520 | 0.349 | 12.72 | 19.5 |
| 3.7 | 6.32 | 6.04 | 6.63 | 2.34 | 2.13 | 1.13 | 2.543 | 0.368 | 13.78 | 19.9 |
| 3.8 | 6.49 | 5.98 | 6.79 | 2.39 | 2.25 | 1.34 | 2.563 | 0.389 | 14.98 | 20.3 |
| 3.9 | 6.67 | 5.96 | 6.86 | 2.52 | 2.24 | 1.61 | 2.581 | 0.411 | 16.27 | 20.6 |
| 4.0 | 6.83 | 6.04 | 6.82 | 2.71 | 2.20 | 1.86 | 2.599 | 0.434 | 17.60 | 20.9 |
| 4.1 | 6.97 | 6.20 | 6.76 | 2.97 | 2.18 | 2.02 | 2.617 | 0.457 | 19.00 | 21.3 |
| 4.2 | 7.05 | 6.41 | 6.74 | 3.31 | 2.22 | 2.15 | 2.639 | 0.485 | 20.63 | 21.7 |
| 4.3 | 7.01 | 6.67 | 6.74 | 3.68 | 2.33 | 2.31 | 2.660 | 0.521 | 22.71 | 22.2 |
| 4.4 | 6.83 | 6.94 | 6.67 | 4.00 | 2.55 | 2.49 | 2.671 | 0.565 | 25.18 | 22.6 |
| 4.5 | 6.60 | 7.14 | 6.54 | 4.18 | 2.89 | 2.61 | 2.670 | 0.604 | 27.55 | 22.9 |
| 4.6 | 6.45 | 7.23 | 6.45 | 4.22 | 3.26 | 2.61 | 2.666 | 0.631 | 29.40 | 23.0 |
| 4.7 | 6.46 | 7.22 | 6.49 | 4.29 | 3.60 | 2.58 | 2.674 | 0.652 | 31.07 | 23.2 |
| 4.8 | 6.51 | 7.19 | 6.61 | 4.50 | 3.87 | 2.66 | 2.690 | 0.684 | 33.27 | 23.7 |
| 4.9 | 6.44 | 7.18 | 6.68 | 4.83 | 4.10 | 2.84 | 2.701 | 0.726 | 36.07 | 24.1 |
| 5.0 | 6.22 | 7.24 | 6.67 | 5.12 | 4.32 | 3.02 | 2.703 | 0.769 | 38.95 | 24.5 |
| 5.1 | 5.94 | 7.41 | 6.64 | 5.30 | 4.66 | 3.13 | 2.704 | 0.806 | 41.67 | 24.9 |
| 5.2 | 5.69 | 7.56 | 6.67 | 5.36 | 5.26 | 3.21 | 2.713 | 0.850 | 44.81 | 25.3 |
| 5.3 | 5.51 | 7.36 | 6.73 | 5.39 | 6.12 | 3.37 | 2.714 | 0.913 | 49.06 | 25.9 |
| 5.4 | 5.39 | 6.61 | 6.74 | 5.42 | 6.80 | 3.56 | 2.684 | 0.980 | 53.63 | 26.3 |
| 5.5 | 5.31 | 5.69 | 6.69 | 5.48 | 6.87 | 3.71 | 2.633 | 1.017 | 56.68 | 26.3 |
| 5.6 | 5.23 | 5.16 | 6.69 | 5.58 | 6.50 | 3.81 | 2.595 | 1.021 | 57.92 | 26.0 |
| 5.7 | 5.14 | 5.04 | 6.78 | 5.73 | 6.17 | 3.92 | 2.587 | 1.019 | 58.88 | 26.0 |
| 5.8 | 5.00 | 5.13 | 6.91 | 5.89 | 5.99 | 4.14 | 2.596 | 1.028 | 60.46 | 26.1 |
| 5.9 | 4.83 | 5.43 | 6.97 | 6.06 | 6.01 | 4.46 | 2.618 | 1.052 | 62.94 | 26.6 |
| 6.0 | 4.61 | 5.78 | 6.93 | 6.21 | 6.50 | 4.81 | 2.644 | 1.104 | 67.13 | 27.4 |
| 6.1 | 4.36 | 5.70 | 6.83 | 6.31 | 7.42 | 5.10 | 2.651 | 1.183 | 73.15 | 28.3 |
| 6.2 | 4.15 | 4.93 | 6.74 | 6.36 | 8.28 | 5.35 | 2.624 | 1.270 | 79.79 | 29.1 |
| 6.3 | 3.97 | 3.72 | 6.66 | 6.44 | 8.55 | 5.63 | 2.565 | 1.340 | 85.56 | 29.8 |
| 6.4 | 3.76 | 2.62 | 6.57 | 6.59 | 8.11 | 5.94 | 2.494 | 1.379 | 89.47 | 30.1 |
| 6.5 | 3.42 | 2.11 | 6.43 | 6.74 | 7.29 | 6.29 | 2.434 | 1.391 | 91.65 | 30.0 |
| 6.6 | 3.00 | 2.14 | 6.21 | 6.78 | 6.62 | 6.67 | 2.394 | 1.397 | 93.46 | 29.7 |
| 6.7 | 2.56 | 2.36 | 5.87 | 6.69 | 6.31 | 6.99 | 2.363 | 1.410 | 95.74 | 29.5 |
| 6.8 | 2.18 | 2.55 | 5.50 | 6.48 | 6.26 | 7.19 | 2.332 | 1.425 | 98.19 | 29.5 |
| 6.9 | 1.87 | 2.64 | 5.19 | 6.18 | 6.37 | 7.31 | 2.302 | 1.437 | 100.53 | 29.5 |
| 7.0 | 1.69 | 2.60 | 4.95 | 5.79 | 6.55 | 7.44 | 2.275 | 1.449 | 102.80 | 29.5 |
| 7.1 | 1.70 | 2.43 | 4.71 | 5.41 | 6.71 | 7.65 | 2.254 | 1.461 | 105.17 | 29.4 |
| 7.2 | 1.84 | 2.22 | 4.39 | 5.16 | 6.83 | 7.90 | 2.239 | 1.481 | 108.09 | 29.5 |
| 7.3 | 1.98 | 1.97 | 3.98 | 5.07 | 6.97 | 8.11 | 2.221 | 1.512 | 111.89 | 29.8 |
| 7.4 | 2.07 | 1.59 | 3.52 | 5.06 | 7.11 | 8.26 | 2.192 | 1.553 | 116.48 | 30.3 |
| 7.5 | 2.11 | 1.03 | 3.00 | 5.06 | 7.12 | 8.35 | 2.143 | 1.596 | 121.31 | 30.9 |
| 7.6 | 2.14 | 0.44 | 2.41 | 5.07 | 6.80 | 8.30 | 2.073 | 1.622 | 124.94 | 31.3 |
| 7.7 | 2.16 | 0.11 | 1.88 | 5.10 | 6.22 | 8.06 | 1.999 | 1.616 | 126.11 | 31.2 |
| 7.8 | 2.15 | 0.13 | 1.53 | 5.16 | 5.67 | 7.70 | 1.946 | 1.587 | 125.44 | 30.6 |
| 7.9 | 2.10 | 0.31 | 1.37 | 5.21 | 5.32 | 7.39 | 1.920 | 1.556 | 124.63 | 30.0 |
| 8.0 | 2.04 | 0.54 | 1.28 | 5.23 | 5.14 | 7.21 | 1.908 | 1.535 | 124.49 | 29.5 |
| 8.1 | 2.01 | 0.77 | 1.17 | 5.23 | 5.10 | 7.11 | 1.908 | 1.524 | 125.13 | 29.2 |
| 8.2 | 2.03 | 0.93 | 1.01 | 5.27 | 5.24 | 7.04 | 1.914 | 1.529 | 127.05 | 29.2 |
| 8.3 | 2.04 | 0.92 | 0.82 | 5.38 | 5.48 | 6.97 | 1.915 | 1.552 | 130.52 | 29.7 |
| 8.4 | 1.99 | 0.72 | 0.62 | 5.55 | 5.69 | 6.87 | 1.903 | 1.586 | 134.99 | 30.5 |
| 8.5 | 1.85 | 0.39 | 0.41 | 5.74 | 5.76 | 6.74 | 1.875 | 1.622 | 139.73 | 31.3 |
| 8.6 | 1.60 | 0.04 | 0.23 | 5.88 | 5.66 | 6.57 | 1.829 | 1.650 | 143.84 | 32.0 |
| 8.7 | 1.33 | -0.23 | 0.11 | 5.90 | 5.40 | 6.38 | 1.776 | 1.659 | 146.33 | 32.3 |
| 8.8 | 1.12 | -0.33 | 0.04 | 5.84 | 5.09 | 6.26 | 1.734 | 1.652 | 147.37 | 32.3 |
| 8.9 | 0.98 | -0.29 | -0.05 | 5.80 | 4.86 | 6.20 | 1.709 | 1.645 | 148.38 | 32.2 |
| 9.0 | 0.84 | -0.23 | -0.20 | 5.82 | 4.76 | 6.17 | 1.691 | 1.650 | 150.53 | 32.3 |
| 9.1 | 0.62 | -0.23 | -0.42 | 5.85 | 4.71 | 6.08 | 1.664 | 1.667 | 153.73 | 32.7 |
| 9.2 | 0.34 | -0.28 | -0.64 | 5.80 | 4.66 | 5.93 | 1.624 | 1.682 | 156.83 | 33.2 |
| 9.3 | 0.09 | -0.34 | -0.81 | 5.64 | 4.58 | 5.72 | 1.577 | 1.685 | 158.80 | 33.5 |
| 9.4 | -0.05 | -0.38 | -0.93 | 5.43 | 4.49 | 5.50 | 1.534 | 1.676 | 159.63 | 33.5 |
| 9.5 | -0.11 | -0.41 | -1.02 | 5.27 | 4.40 | 5.28 | 1.500 | 1.662 | 160.02 | 33.4 |
| 9.6 | -0.17 | -0.42 | -1.06 | 5.18 | 4.33 | 5.07 | 1.473 | 1.650 | 160.54 | 33.4 |
| 9.7 | -0.27 | -0.45 | -1.07 | 5.09 | 4.28 | 4.89 | 1.448 | 1.641 | 161.34 | 33.4 |
| 9.8 | -0.36 | -0.48 | -1.07 | 4.96 | 4.23 | 4.75 | 1.424 | 1.632 | 162.15 | 33.3 |
| 9.9 | -0.40 | -0.52 | -1.08 | 4.83 | 4.18 | 4.63 | 1.402 | 1.622 | 162.73 | 33.3 |
| 10.0 | -0.41 | -0.55 | -1.09 | 4.76 | 4.14 | 4.52 | 1.386 | 1.614 | 163.56 | 33.2 |
| 10.1 | -0.45 | -0.61 | -1.11 | 4.73 | 4.11 | 4.44 | 1.372 | 1.613 | 165.15 | 33.4 |
| 10.2 | -0.54 | -0.68 | -1.14 | 4.70 | 4.05 | 4.37 | 1.352 | 1.618 | 167.22 | 33.7 |
| 10.5 | -0.82 | -0.81 | -1.42 | 4.51 | 3.86 | 4.05 | 1.275 | 1.625 | 172.90 | 34.8 |
| 11.0 | -1.17 | -1.22 | -1.36 | 3.86 | 3.48 | 3.39 | 1.126 | 1.588 | 177.03 | 36.1 |
| 11.5 | -1.38 | -1.32 | -1.35 | 3.48 | 2.99 | 3.05 | 1.024 | 1.549 | 180.57 | 37.0 |
| 12.0 | -1.42 | -1.45 | -1.47 | 2.81 | 2.42 | 2.53 | 0.871 | 1.484 | 180.52 | 39.0 |
| 12.5 | -1.41 | -1.22 | -1.37 | 2.60 | 1.94 | 2.04 | 0.786 | 1.397 | 176.99 | 39.0 |
| 13.0 | -1.37 | -0.99 | -1.13 | 2.21 | 1.73 | 1.82 | 0.735 | 1.306 | 172.06 | 37.6 |
| 13.5 | -1.44 | -1.00 | -1.13 | 1.81 | 1.54 | 1.55 | 0.645 | 1.268 | 173.47 | 40.1 |
| 14.0 | -1.32 | -0.89 | -0.95 | 1.56 | 1.34 | 1.32 | 0.594 | 1.186 | 168.22 | 39.6 |
| 14.5 | -1.26 | -0.73 | -0.80 | 1.23 | 1.15 | 1.13 | 0.531 | 1.100 | 161.61 | 40.0 |
| 15.0 | -1.04 | -0.61 | -0.65 | 0.93 | 1.07 | 1.03 | 0.500 | 1.010 | 153.50 | 38.9 |
| 15.5 | -0.82 | -0.54 | -0.57 | 0.78 | 0.98 | 0.98 | 0.486 | 0.937 | 147.25 | 37.4 |
| 16.0 | -0.67 | -0.50 | -0.50 | 0.70 | 0.91 | 0.85 | 0.467 | 0.880 | 142.73 | 36.5 |
| 16.5 | -0.58 | -0.45 | -0.45 | 0.60 | 0.80 | 0.76 | 0.436 | 0.826 | 138.12 | 36.9 |
| 17.0 | -0.44 | -0.40 | -0.37 | 0.51 | 0.68 | 0.68 | 0.411 | 0.756 | 130.31 | 36.3 |
| 17.5 | -0.31 | -0.33 | -0.30 | 0.47 | 0.61 | 0.61 | 0.406 | 0.693 | 122.83 | 34.2 |
| 18.0 | -0.24 | -0.25 | -0.23 | 0.46 | 0.50 | 0.54 | 0.396 | 0.631 | 115.15 | 32.6 |
| 18.5 | -0.20 | -0.16 | -0.17 | 0.41 | 0.47 | 0.48 | 0.395 | 0.575 | 107.83 | 30.7 |
| 19.0 | -0.13 | -0.11 | -0.11 | 0.35 | 0.43 | 0.44 | 0.391 | 0.521 | 100.32 | 29.3 |
| 19.5 | -0.06 | -0.06 | -0.06 | 0.32 | 0.38 | 0.39 | 0.390 | 0.464 | 91.71 | 27.5 |
| 20.0 | 0.00 | -0.01 | -0.01 | 0.28 | 0.35 | 0.35 | 0.399 | 0.407 | 82.46 | 24.9 |
| 20.5 | 0.06 | 0.04 | 0.04 | 0.25 | 0.31 | 0.31 | 0.412 | 0.349 | 72.58 | 22.1 |
| 21.0 | 0.12 | 0.08 | 0.10 | 0.24 | 0.28 | 0.27 | 0.436 | 0.301 | 64.05 | 19.0 |
| 21.5 | 0.15 | 0.13 | 0.15 | 0.23 | 0.24 | 0.27 | 0.461 | 0.266 | 57.94 | 16.4 |
| 22.0 | 0.20 | 0.18 | 0.18 | 0.20 | 0.22 | 0.25 | 0.487 | 0.229 | 51.09 | 13.9 |
| 22.5 | 0.23 | 0.21 | 0.20 | 0.20 | 0.20 | 0.22 | 0.505 | 0.205 | 46.70 | 12.5 |

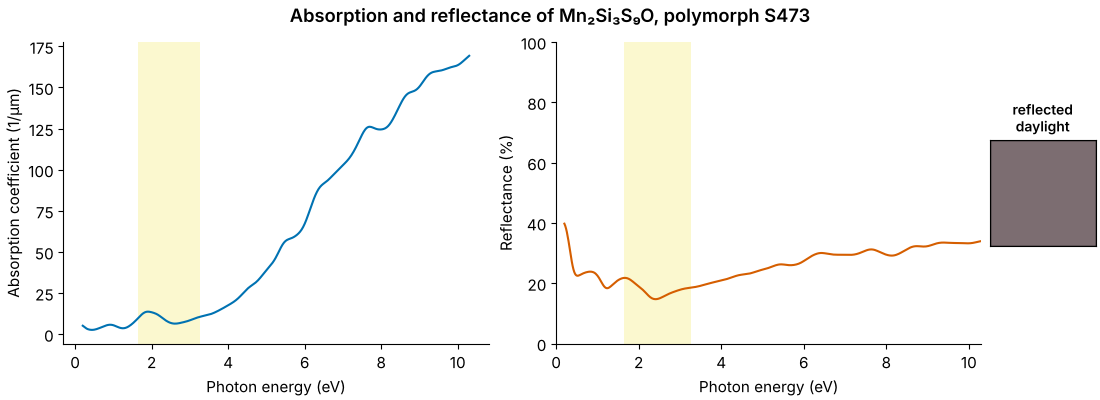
The absorption coefficient of the mean permittivity (left), and the reflectance face on as a mean over polarisations, smoothed by 0.05 eV (middle). Yellow marks the visible range. The square is the colour of reflected daylight.

Reflected daylight has the CIELAB coordinates L* 47, a* 7, b* 0, which is grey.

These are the most prominent peaks of the mean ε₂ between bands below 10 eV, after smoothing by 0.1 eV.

| Energy (eV) | ε₂ |
| --- | --- |
| 0.80 | 2.97 |
| 1.80 | 3.34 |
| 6.38 | 6.83 |

### Energy loss and films

A fast electron loses energy in proportion to −Im(1/ε), which peaks at a plasmon, where ε₁ passes through zero. A peak at which ε₁ stays far from zero comes from transitions between bands, and the main plasmon can lie above the range shown. Local fields, which are left out, move such peaks.

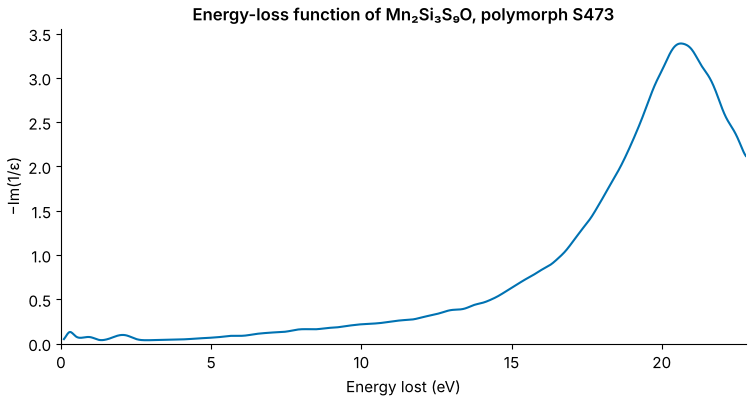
The loss function of the mean permittivity, as fast electrons would see it at small angles, smoothed by 0.1 eV.

| Peak (eV) | −Im(1/ε) | ε₁ there | ε₂ there |
| --- | --- | --- | --- |
| 20.64 | 3.39 | 0.06 | 0.28 |

A free-standing film of thickness d passes the share |(1 − r²) e^(iδ) / (1 − r² e^(2iδ))|² of the light, with r = (√ε − 1)/(√ε + 1) and δ = 2π √ε d/λ. The table gives it in %, for the mean permittivity.

| Wavelength (nm) | 5 nm | 20 nm | 50 nm |
| --- | --- | --- | --- |
| 193 | 40.7 | 10.1 | 0.7 |
| 248 | 58.7 | 22.9 | 9.2 |
| 355 | 83.2 | 45.7 | 36.1 |
| 405 | 87.3 | 53.1 | 37.4 |
| 486 | 91.7 | 65.8 | 42.8 |
| 589 | 87.1 | 58.5 | 34.0 |
| 656 | 85.0 | 53.9 | 29.4 |
| 1064 | 95.1 | 79.4 | 54.7 |
| 1550 | 93.5 | 75.9 | 51.3 |
| 2500 | 96.6 | 86.7 | 69.3 |

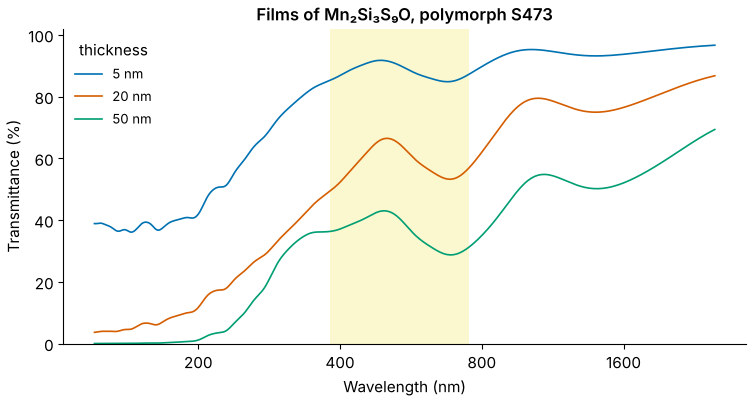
The transmittance of free-standing films of fine grains. Yellow marks the visible range.

### Error bars

Each value was found again on each mesh alone. Its error bar is their standard deviation. The meshes are close to each other, and all have the same count along a₂ and a₃, so that covers only part of the sampling's error, and not the smearing, the functional or the assumed damping. Every mesh has the carriers' plasma energies, whose own error is left out.

|  | Value | 10×6×3 | 11×6×3 | 12×6×3 | ± |
| --- | --- | --- | --- | --- | --- |
| Plasma edge along y, where ε₁ first rises through zero (eV) | 0.39 | 0.42 | 0.39 | 0.37 | 0.02 |
| Reflectance at 193 nm (%) | 30.1 | 29.9 | 30.2 | 30.2 | 0.2 |
| Reflectance at 450 nm (%) | 16.7 | 16.7 | 16.7 | 16.6 | 0.1 |
| Reflectance at 589 nm (%) | 17.8 | 18.0 | 17.7 | 17.7 | 0.2 |
| Reflectance at 1550 nm (%) | 23.9 | 24.8 | 23.5 | 23.3 | 0.8 |

### Limits

n, k, α, the loss function and the films use the plain mean of ε, which is rough wherever ε₁ has unlike signs along the axes.
